# The melt: density, structure, diffusion, conductivity and viscosity: MnVFeCl8, polymorph F3

The nominal charges in MnVFeCl8 are Mn +2, V +4, Fe +2 and Cl -1.

Classical molecular dynamics of the melt in a learned interatomic potential, with diffusion from mean squared displacements and viscosity from the Green–Kubo relation. A melt has no memory of a polymorph, so this holds for the composition. The box holds 264 atoms for 82 ps, so the melt cannot part into two liquids or lose a gas as a real one might, and diffusion in so small a box is somewhat too slow. The nuclei are classical, and the potential has no explicit electrons.

A box of 264 atoms was melted at 1513 K and drawn out into a cube. Copies were run at 1.05, 1.2 and 1.35 times 1070 K, from which a slab of polymorph F3 showed signs of melting beside its melt in the runs on the crystal. The melting point may lie well below that. Each settled for 12 ps and was measured for 20 ps at zero pressure, and then ran for 50 ps at its mean volume with a weak thermostat. The time step was 3 fs.

A run is left out if it swelled to over 2.5 times the volume of the crystal at rest, as when something boils off, or if its volume drifted steadily by over 6% from the first three tenths of the measured stretch to the last three. So is any run hotter than one that swelled.

| T (K) | Volume over the crystal's | Drift (%) | Kept |
| --- | --- | --- | --- |
| 1120 | 1.89 ± 0.02 | -2.3 | yes |
| 1280 | 2.32 ± 0.18 | 21.7 | no |
| 1440 | 2.79 ± 0.38 | 39.7 | no |

## Density and heat capacity

The enthalpy is measured from the crystal at rest, whose volume is 22.77 Å³ per atom. Errors are from five blocks, and are doubled, since a melt's blocks are correlated. The density is 1.66054 × 40.484/V, where 40.484 is the mean atomic mass.

| T set (K) | T found (K) | Enthalpy (meV/atom) | V (Å³/atom) | Density (g/cm³) |
| --- | --- | --- | --- | --- |
| 1120 | 1118 | 442.2 ± 7.8 | 43.14 ± 0.56 | 1.558 ± 0.020 |

A melt that is still settling, or boiling, shows a drift. These are successive tenths of each measured stretch, as the enthalpy and V.

| Tenth | 1120 K |
| --- | --- |
| 1 | 445.0, 42.17 |
| 2 | 435.3, 44.69 |
| 3 | 428.0, 44.13 |
| 4 | 438.0, 44.00 |
| 5 | 442.7, 43.21 |
| 6 | 446.1, 42.80 |
| 7 | 457.8, 42.36 |
| 8 | 454.0, 42.77 |
| 9 | 440.1, 42.57 |
| 10 | 434.9, 42.69 |

## Structure

g(r) is the density of one element's atoms at a distance r from another's, over their mean density. It was gathered in steps of 0.05 Å, and is printed in steps of 0.1 Å from the first that isn't empty.

At 1120 K:

| r (Å) | Cl–Cl | Cl–V | Cl–Mn | Cl–Fe | V–V | V–Mn | V–Fe | Mn–Mn | Mn–Fe | Fe–Fe |
| --- | --- | --- | --- | --- | --- | --- | --- | --- | --- | --- |
| 1.85 | 0 | 0 | 0 | 0 | 0 | 0 | 0 | 0 | 0 | 0 |
| 1.95 | 0 | 0.53 | 0 | 0.19 | 0 | 0 | 0 | 0 | 0 | 0 |
| 2.05 | 0 | 6.85 | 0.10 | 2.45 | 0 | 0 | 0 | 0 | 0 | 0 |
| 2.15 | 0 | 14.35 | 1.30 | 7.16 | 0 | 0 | 0 | 0 | 0 | 0 |
| 2.25 | 0 | 9.43 | 4.82 | 8.57 | 0 | 0 | 0 | 0 | 0 | 0 |
| 2.35 | 0 | 4.81 | 7.82 | 7.27 | 0 | 0 | 0.02 | 0 | 0 | 0.04 |
| 2.45 | 0 | 2.36 | 7.32 | 4.67 | 0 | 0 | 0.02 | 0 | 0 | 0 |
| 2.55 | 0 | 1.06 | 4.99 | 2.41 | 0 | 0 | 0 | 0 | 0.02 | 0.04 |
| 2.65 | 0 | 0.59 | 2.94 | 1.33 | 0 | 0 | 0.09 | 0.07 | 0.02 | 0.11 |
| 2.75 | 0.04 | 0.27 | 1.74 | 0.69 | 0 | 0 | 0.20 | 0.07 | 0.23 | 0.16 |
| 2.85 | 0.12 | 0.18 | 1.08 | 0.47 | 0 | 0.01 | 0.27 | 0.12 | 0.38 | 0.49 |
| 2.95 | 0.33 | 0.11 | 0.74 | 0.30 | 0.03 | 0.10 | 0.47 | 0.71 | 0.52 | 0.74 |
| 3.05 | 0.72 | 0.10 | 0.51 | 0.26 | 0.08 | 0.17 | 0.66 | 1.01 | 1.15 | 1.30 |
| 3.15 | 1.25 | 0.08 | 0.45 | 0.18 | 0.05 | 0.25 | 0.92 | 1.40 | 1.65 | 1.12 |
| 3.25 | 1.81 | 0.08 | 0.42 | 0.24 | 0.12 | 0.52 | 1.25 | 2.18 | 1.63 | 1.69 |
| 3.35 | 2.22 | 0.08 | 0.39 | 0.25 | 0.18 | 0.57 | 1.17 | 2.95 | 2.18 | 1.52 |
| 3.45 | 2.43 | 0.13 | 0.36 | 0.28 | 0.38 | 0.81 | 1.55 | 2.74 | 2.22 | 1.50 |
| 3.55 | 2.46 | 0.16 | 0.39 | 0.32 | 0.30 | 0.88 | 1.26 | 3.03 | 2.19 | 1.88 |
| 3.65 | 2.32 | 0.21 | 0.42 | 0.34 | 0.41 | 0.99 | 0.90 | 3.40 | 2.08 | 1.43 |
| 3.75 | 2.09 | 0.22 | 0.46 | 0.43 | 0.21 | 0.78 | 0.86 | 3.24 | 2.05 | 1.46 |
| 3.85 | 1.86 | 0.27 | 0.49 | 0.51 | 0.15 | 0.98 | 0.75 | 3.27 | 1.95 | 1.35 |
| 3.95 | 1.59 | 0.37 | 0.53 | 0.55 | 0.16 | 0.84 | 0.80 | 2.89 | 2.13 | 1.27 |
| 4.05 | 1.34 | 0.43 | 0.62 | 0.66 | 0.17 | 0.82 | 0.77 | 3.40 | 1.93 | 1.22 |
| 4.15 | 1.20 | 0.53 | 0.66 | 0.70 | 0.24 | 0.86 | 0.92 | 3.06 | 1.94 | 1.27 |
| 4.25 | 1.05 | 0.56 | 0.74 | 0.78 | 0.21 | 0.81 | 0.70 | 3.06 | 1.63 | 1.04 |
| 4.35 | 0.97 | 0.66 | 0.79 | 0.84 | 0.16 | 0.62 | 0.71 | 2.75 | 1.72 | 1.24 |
| 4.45 | 0.89 | 0.76 | 0.84 | 0.90 | 0.16 | 0.57 | 0.59 | 2.40 | 1.50 | 0.88 |
| 4.55 | 0.82 | 0.78 | 0.94 | 0.97 | 0.12 | 0.59 | 0.50 | 2.17 | 1.32 | 0.85 |
| 4.65 | 0.75 | 0.90 | 0.95 | 1.05 | 0.28 | 0.57 | 0.45 | 1.84 | 1.06 | 0.64 |
| 4.75 | 0.72 | 0.99 | 1.05 | 1.09 | 0.24 | 0.45 | 0.40 | 1.62 | 0.92 | 0.37 |
| 4.85 | 0.70 | 0.96 | 1.08 | 1.14 | 0.37 | 0.52 | 0.49 | 1.41 | 0.76 | 0.63 |
| 4.95 | 0.72 | 1.05 | 1.15 | 1.18 | 0.39 | 0.37 | 0.49 | 1.07 | 0.69 | 0.44 |
| 5.05 | 0.69 | 1.14 | 1.24 | 1.22 | 0.51 | 0.50 | 0.56 | 0.86 | 0.65 | 0.51 |
| 5.15 | 0.70 | 1.10 | 1.31 | 1.27 | 0.62 | 0.43 | 0.49 | 0.95 | 0.75 | 0.52 |
| 5.25 | 0.72 | 1.17 | 1.33 | 1.26 | 0.63 | 0.47 | 0.51 | 0.94 | 0.71 | 0.54 |
| 5.35 | 0.69 | 1.17 | 1.47 | 1.32 | 0.93 | 0.55 | 0.71 | 0.83 | 0.76 | 0.61 |
| 5.45 | 0.73 | 1.13 | 1.39 | 1.32 | 0.98 | 0.55 | 0.77 | 1.02 | 0.77 | 0.67 |
| 5.55 | 0.75 | 1.14 | 1.36 | 1.27 | 1.13 | 0.55 | 0.89 | 0.93 | 0.77 | 0.76 |
| 5.65 | 0.79 | 1.09 | 1.37 | 1.19 | 1.22 | 0.65 | 0.83 | 0.99 | 0.89 | 0.94 |
| 5.75 | 0.85 | 1.09 | 1.34 | 1.15 | 1.24 | 0.67 | 1.02 | 0.97 | 0.84 | 0.90 |
| 5.85 | 0.87 | 0.99 | 1.32 | 1.12 | 1.30 | 0.73 | 0.99 | 0.89 | 0.99 | 0.85 |
| 5.95 | 0.93 | 1.02 | 1.24 | 1.04 | 1.38 | 0.81 | 1.07 | 1.04 | 0.95 | 1.16 |

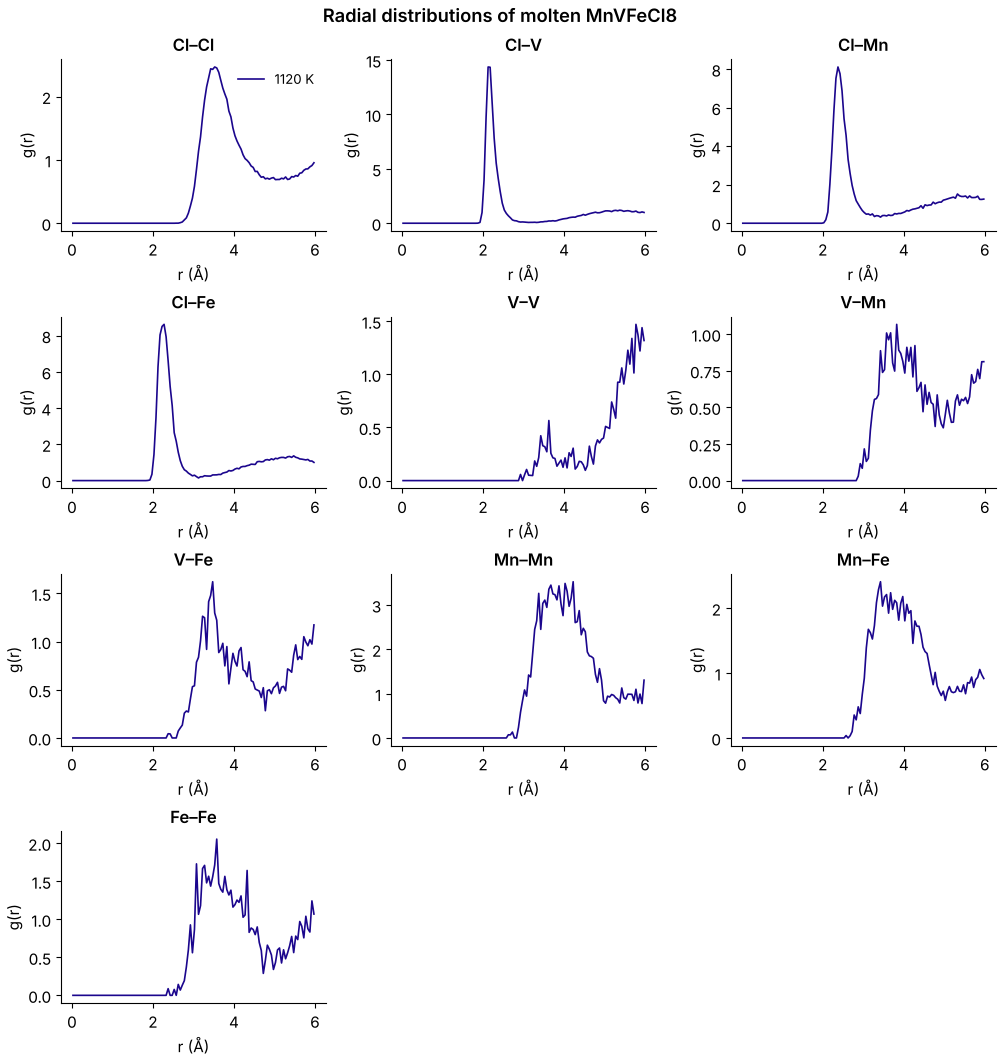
The radial distribution of each pair of elements in molten MnVFeCl8, at 1120 K.

The number of neighbours is the integral of 4πr²ρ g(r) out to the minimum after the first peak, on the finer steps. A peak under 0.8 doesn't count, and a pair is left out unless g(r), smoothed, then falls to under 1 and under 0.6 of the peak within the range gathered.

| T (K) | Pair | Peak (Å) | Height | Minimum (Å) | Of the second round the first | Of the first round the second |
| --- | --- | --- | --- | --- | --- | --- |
| 1120 | Cl–Cl | 3.53 | 2.5 | 5.10 | 9.29 | 9.29 |
| 1120 | Cl–V | 2.12 | 14.4 | 3.25 | 0.54 | 4.31 |
| 1120 | Cl–Mn | 2.38 | 8.1 | 3.45 | 0.58 | 4.65 |
| 1120 | Cl–Fe | 2.27 | 8.6 | 3.15 | 0.52 | 4.14 |
| 1120 | V–Mn | 3.68 | 1.0 | 5.00 | 0.56 | 0.56 |
| 1120 | V–Fe | 3.48 | 1.6 | 4.80 | 0.60 | 0.60 |
| 1120 | Mn–Mn | 3.68 | 3.4 | 5.10 | 2.14 | 2.14 |
| 1120 | Mn–Fe | 3.43 | 2.4 | 5.05 | 1.38 | 1.38 |
| 1120 | Fe–Fe | 3.58 | 2.1 | 5.00 | 0.95 | 0.95 |

## Diffusion

The mean squared displacement of Cl, in Å²:

| Time (ps) | 1120 K |
| --- | --- |
| 0.1 | 0.43 |
| 0.2 | 1.09 |
| 0.3 | 1.79 |
| 0.4 | 2.61 |
| 0.7 | 5.05 |
| 1.2 | 8.66 |
| 1.9 | 12.82 |
| 3.1 | 19.10 |
| 5.0 | 28.14 |
| 7.5 | 40.06 |
| 10.0 | 51.29 |
| 12.5 | 62.46 |
| 15.0 | 73.76 |
| 17.5 | 83.31 |
| 20.0 | 93.13 |

The mean squared displacement of V, in Å²:

| Time (ps) | 1120 K |
| --- | --- |
| 0.1 | 0.21 |
| 0.2 | 0.52 |
| 0.3 | 0.96 |
| 0.4 | 1.49 |
| 0.7 | 3.24 |
| 1.2 | 6.26 |
| 1.9 | 10.17 |
| 3.1 | 16.57 |
| 5.0 | 26.73 |
| 7.5 | 40.38 |
| 10.0 | 52.47 |
| 12.5 | 64.71 |
| 15.0 | 76.75 |
| 17.5 | 85.46 |
| 20.0 | 96.50 |

The mean squared displacement of Mn, in Å²:

| Time (ps) | 1120 K |
| --- | --- |
| 0.1 | 0.29 |
| 0.2 | 0.72 |
| 0.3 | 1.11 |
| 0.4 | 1.49 |
| 0.7 | 2.56 |
| 1.2 | 4.29 |
| 1.9 | 6.53 |
| 3.1 | 10.23 |
| 5.0 | 16.42 |
| 7.5 | 25.14 |
| 10.0 | 32.83 |
| 12.5 | 39.78 |
| 15.0 | 46.84 |
| 17.5 | 52.81 |
| 20.0 | 59.01 |

The mean squared displacement of Fe, in Å²:

| Time (ps) | 1120 K |
| --- | --- |
| 0.1 | 0.26 |
| 0.2 | 0.64 |
| 0.3 | 1.02 |
| 0.4 | 1.42 |
| 0.7 | 2.65 |
| 1.2 | 4.63 |
| 1.9 | 7.13 |
| 3.1 | 11.22 |
| 5.0 | 17.56 |
| 7.5 | 26.93 |
| 10.0 | 37.46 |
| 12.5 | 48.64 |
| 15.0 | 60.75 |
| 17.5 | 73.28 |
| 20.0 | 84.05 |

D is a sixth of the slope between a tenth and four tenths of the run, with an error from resampling the atoms. The table has it in 10⁻⁵ cm²/s, which is a tenth of an Å²/ps.

| Element | 1120 K |
| --- | --- |
| Cl | 7.22 ± 0.31 |
| V | 7.69 ± 0.92 |
| Mn | 4.68 ± 0.52 |
| Fe | 7.49 ± 0.77 |

## Ionic conductivity

If the ions moved independently with their nominal charges, σ would be Σ N q² D / (V kT), which is 16.02 S/cm when q is in e, D in Å²/ps, V in Å³ and kT in eV. At 1120 K that is 16.02 × (192 × 1² × 0.7218 + 24 × 4² × 0.7688 + 24 × 2² × 0.4681 + 24 × 2² × 0.7490)/(11388 × 0.0965) = 8.03 S/cm. Ions that are bound in a complex move together and carry less. So the second value uses the growth of the squared total dipole, Σ q r, between 1 and 3 ps, in the place of 6 t Σ N q² D. Its error is from five blocks.

| T (K) | Independent (S/cm) | Dipole's growth over 6 t V (e²/Å ps) | Together (S/cm) |
| --- | --- | --- | --- |
| 1120 | 8.03 ± 0.54 | 2.73e-3 ± 3.64e-4 | 0.45 ± 0.06 |

## Viscosity

The viscosity is V/kT times the integral of a shear stress's correlation with itself. Five independent shear stresses were followed, each in two halves of the run, and the error is the standard error of those ten. The table has the integral in mPa s against its upper limit.

| Limit (ps) | 1120 K |
| --- | --- |
| 0.2 | 0.30 ± 0.02 |
| 0.4 | 0.38 ± 0.03 |
| 0.6 | 0.40 ± 0.04 |
| 0.8 | 0.44 ± 0.05 |
| 1.0 | 0.47 ± 0.05 |
| 1.2 | 0.51 ± 0.06 |
| 1.4 | 0.52 ± 0.06 |
| 1.6 | 0.51 ± 0.06 |
| 1.8 | 0.51 ± 0.07 |
| 2.0 | 0.51 ± 0.06 |
| 2.2 | 0.50 ± 0.08 |
| 2.4 | 0.53 ± 0.09 |
| 2.6 | 0.55 ± 0.09 |
| 2.8 | 0.54 ± 0.09 |
| 3.0 | 0.56 ± 0.10 |
| 3.2 | 0.59 ± 0.12 |
| 3.4 | 0.60 ± 0.13 |
| 3.6 | 0.62 ± 0.14 |
| 3.8 | 0.60 ± 0.15 |
| 4.0 | 0.63 ± 0.16 |

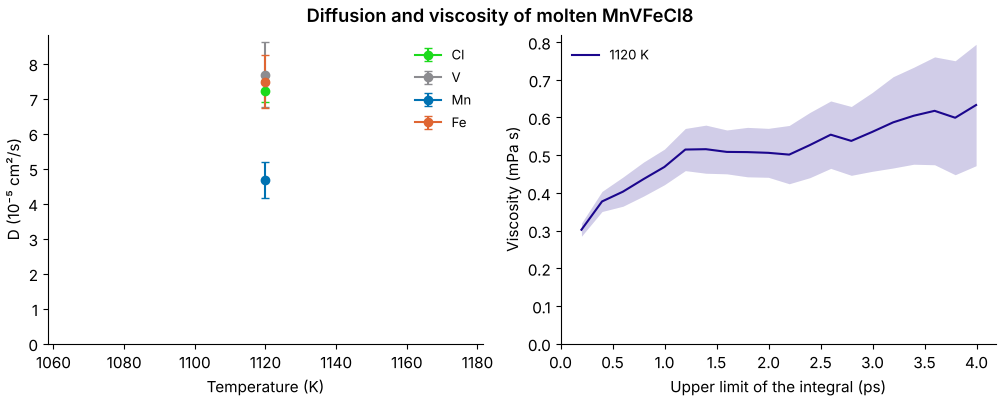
Each element's diffusion coefficient in molten MnVFeCl8 at the one temperature that was kept (left), and the Green–Kubo integral of its shear stress with its standard error (right). Its noise grows with the limit, so a viscosity is read from the first stretch that rises by under 15%, if there is one, and leaves out any later drift.

Noise grows with the limit, so the value taken is the mean over the first stretch, from 0.6, 1, 1.4 or 2 ps to twice that, in which the integral rises by under 15%. Half that stretch's change is added to its error in quadrature. Failing such a stretch the last is used, and gives only a lower limit if the rise is larger than the error. At 1120 K it is 0.50 ± 0.06 mPa s, from 1 to 2 ps.
